# Raman spectra of a single crystal: AgB3PbF12, polymorph S1

The nominal charges in AgB3PbF12 are Ag +1, B +3, Pb +2 and F -1.

The modes are from r²SCAN+rVV10, and the response to a field from r²SCAN, in our DFT code.

A single crystal shows a mode's Raman tensor entry by entry. With the laser polarised along i and the analyser along j, a line's area goes as the square of the entry ij, summed over a degenerate mode's partners, times (ν₀ − ν)⁴ (n + 1)/ν, as in a powder. So turning the crystal sorts the lines by symmetry. The tensors are those calculated for the Raman spectrum, in the Cartesian axes of the relaxed cell, and are printed in its log.

The largest area is that of the mode at 782 cm⁻¹ (A) in the geometry zz, where the squared entry is 1.3705 Å⁴/amu. With that as 100, at 532 nm and 300 K, the areas are:

| cm⁻¹ | Symmetry | xx | yy | zz | yz | xz | xy |
| --- | --- | --- | --- | --- | --- | --- | --- |
| 16.1 | A | 0.7 | 0.1 | 2.0 | 0.0 | 39.4 | 0.0 |
| 33.0 | B | 0.0 | 0.0 | 0.0 | 1.8 | 0.0 | 93.0 |
| 43.1 | A | 24.4 | 42.2 | 0.7 | 0.0 | 7.8 | 0.0 |
| 45.3 | B | 0.0 | 0.0 | 0.0 | 1.0 | 0.0 | 3.4 |
| 50.4 | A | 1.3 | 30.7 | 1.5 | 0.0 | 16.5 | 0.0 |
| 52.9 | B | 0.0 | 0.0 | 0.0 | 3.6 | 0.0 | 0.0 |
| 54.2 | A | 36.0 | 2.3 | 16.6 | 0.0 | 0.4 | 0.0 |
| 59.5 | B | 0.0 | 0.0 | 0.0 | 2.5 | 0.0 | 8.5 |
| 64.0 | A | 0.7 | 0.3 | 0.0 | 0.0 | 0.0 | 0.0 |
| 68.4 | A | 0.2 | 0.2 | 0.1 | 0.0 | 0.8 | 0.0 |
| 68.7 | B | 0.0 | 0.0 | 0.0 | 1.7 | 0.0 | 5.9 |
| 74.5 | B | 0.0 | 0.0 | 0.0 | 4.8 | 0.0 | 0.9 |
| 75.5 | A | 3.8 | 2.0 | 5.6 | 0.0 | 0.2 | 0.0 |
| 82.6 | B | 0.0 | 0.0 | 0.0 | 22.9 | 0.0 | 4.9 |
| 83.5 | B | 0.0 | 0.0 | 0.0 | 1.1 | 0.0 | 23.8 |
| 84.4 | A | 1.9 | 1.3 | 3.0 | 0.0 | 2.5 | 0.0 |
| 91.9 | A | 0.9 | 0.0 | 3.7 | 0.0 | 0.9 | 0.0 |
| 93.4 | B | 0.0 | 0.0 | 0.0 | 0.6 | 0.0 | 1.8 |
| 95.0 | A | 9.3 | 0.0 | 0.4 | 0.0 | 0.0 | 0.0 |
| 96.6 | B | 0.0 | 0.0 | 0.0 | 8.2 | 0.0 | 4.3 |
| 99.8 | A | 40.3 | 0.5 | 23.3 | 0.0 | 0.1 | 0.0 |
| 101.8 | A | 1.6 | 0.2 | 2.3 | 0.0 | 2.0 | 0.0 |
| 103.3 | B | 0.0 | 0.0 | 0.0 | 0.0 | 0.0 | 2.4 |
| 104.3 | A | 0.6 | 1.0 | 10.3 | 0.0 | 14.0 | 0.0 |
| 110.4 | B | 0.0 | 0.0 | 0.0 | 2.3 | 0.0 | 2.6 |
| 111.6 | A | 22.6 | 5.3 | 9.8 | 0.0 | 0.1 | 0.0 |
| 112.2 | B | 0.0 | 0.0 | 0.0 | 5.4 | 0.0 | 0.1 |
| 113.6 | A | 5.2 | 0.3 | 16.3 | 0.0 | 1.2 | 0.0 |
| 116.9 | B | 0.0 | 0.0 | 0.0 | 0.0 | 0.0 | 4.7 |
| 119.1 | A | 0.8 | 0.7 | 0.4 | 0.0 | 8.8 | 0.0 |
| 119.2 | B | 0.0 | 0.0 | 0.0 | 0.3 | 0.0 | 1.8 |
| 130.5 | B | 0.0 | 0.0 | 0.0 | 0.2 | 0.0 | 0.0 |
| 134.7 | B | 0.0 | 0.0 | 0.0 | 6.5 | 0.0 | 4.0 |
| 136.5 | A | 2.0 | 15.5 | 2.7 | 0.0 | 0.8 | 0.0 |
| 142.0 | A | 4.4 | 0.8 | 10.5 | 0.0 | 3.7 | 0.0 |
| 148.1 | A | 1.3 | 1.5 | 5.6 | 0.0 | 8.1 | 0.0 |
| 148.3 | B | 0.0 | 0.0 | 0.0 | 0.0 | 0.0 | 4.2 |
| 153.8 | B | 0.0 | 0.0 | 0.0 | 1.8 | 0.0 | 0.0 |
| 156.0 | A | 0.3 | 8.1 | 2.8 | 0.0 | 0.0 | 0.0 |
| 161.8 | B | 0.0 | 0.0 | 0.0 | 1.1 | 0.0 | 3.9 |
| 166.2 | A | 0.0 | 35.1 | 0.1 | 0.0 | 0.1 | 0.0 |
| 169.8 | B | 0.0 | 0.0 | 0.0 | 0.9 | 0.0 | 0.0 |
| 172.3 | A | 23.0 | 39.3 | 7.7 | 0.0 | 0.0 | 0.0 |
| 175.9 | A | 32.9 | 54.2 | 39.8 | 0.0 | 0.1 | 0.0 |
| 197.4 | B | 0.0 | 0.0 | 0.0 | 0.4 | 0.0 | 2.1 |
| 340.3 | A | 0.1 | 4.1 | 0.4 | 0.0 | 1.3 | 0.0 |
| 342.8 | B | 0.0 | 0.0 | 0.0 | 0.7 | 0.0 | 0.2 |
| 345.0 | A | 0.0 | 2.0 | 0.0 | 0.0 | 1.7 | 0.0 |
| 346.3 | B | 0.0 | 0.0 | 0.0 | 0.4 | 0.0 | 0.9 |
| 347.8 | A | 6.8 | 0.1 | 7.7 | 0.0 | 0.0 | 0.0 |
| 350.3 | B | 0.0 | 0.0 | 0.0 | 1.0 | 0.0 | 1.2 |
| 355.9 | A | 0.3 | 0.9 | 0.7 | 0.0 | 1.6 | 0.0 |
| 360.8 | B | 0.0 | 0.0 | 0.0 | 8.8 | 0.0 | 0.0 |
| 363.5 | A | 1.8 | 0.5 | 4.8 | 0.0 | 3.1 | 0.0 |
| 363.8 | B | 0.0 | 0.0 | 0.0 | 0.1 | 0.0 | 8.8 |
| 367.6 | A | 0.3 | 0.0 | 1.9 | 0.0 | 3.2 | 0.0 |
| 373.5 | B | 0.0 | 0.0 | 0.0 | 0.4 | 0.0 | 0.6 |
| 507.4 | A | 0.4 | 0.0 | 0.1 | 0.0 | 1.0 | 0.0 |
| 508.4 | A | 0.2 | 0.0 | 0.0 | 0.0 | 0.0 | 0.0 |
| 510.1 | B | 0.0 | 0.0 | 0.0 | 0.1 | 0.0 | 0.9 |
| 511.7 | A | 4.5 | 3.2 | 1.2 | 0.0 | 0.1 | 0.0 |
| 511.8 | B | 0.0 | 0.0 | 0.0 | 1.0 | 0.0 | 0.7 |
| 512.3 | A | 0.1 | 2.2 | 7.7 | 0.0 | 0.2 | 0.0 |
| 513.8 | B | 0.0 | 0.0 | 0.0 | 0.2 | 0.0 | 0.1 |
| 516.5 | B | 0.0 | 0.0 | 0.0 | 6.0 | 0.0 | 0.3 |
| 518.1 | A | 0.1 | 2.4 | 0.2 | 0.0 | 2.2 | 0.0 |
| 518.4 | B | 0.0 | 0.0 | 0.0 | 0.8 | 0.0 | 8.5 |
| 518.6 | A | 0.2 | 4.8 | 5.8 | 0.0 | 3.6 | 0.0 |
| 522.6 | B | 0.0 | 0.0 | 0.0 | 0.5 | 0.0 | 0.4 |
| 523.8 | A | 11.3 | 3.7 | 1.1 | 0.0 | 2.3 | 0.0 |
| 523.8 | B | 0.0 | 0.0 | 0.0 | 7.1 | 0.0 | 2.2 |
| 526.6 | A | 9.1 | 0.3 | 3.9 | 0.0 | 2.4 | 0.0 |
| 528.4 | B | 0.0 | 0.0 | 0.0 | 0.2 | 0.0 | 1.2 |
| 529.2 | A | 0.1 | 6.8 | 1.1 | 0.0 | 0.5 | 0.0 |
| 531.8 | B | 0.0 | 0.0 | 0.0 | 1.2 | 0.0 | 2.1 |
| 773.0 | A | 2.4 | 1.1 | 0.3 | 0.0 | 0.3 | 0.0 |
| 773.7 | B | 0.0 | 0.0 | 0.0 | 0.0 | 0.0 | 0.0 |
| 774.5 | A | 9.2 | 5.7 | 4.0 | 0.0 | 0.3 | 0.0 |
| 775.0 | B | 0.0 | 0.0 | 0.0 | 0.0 | 0.0 | 0.1 |
| 778.1 | B | 0.0 | 0.0 | 0.0 | 0.0 | 0.0 | 0.0 |
| 781.9 | A | 94.5 | 94.5 | 100.0 | 0.0 | 0.0 | 0.0 |
| 975.6 | A | 23.3 | 0.0 | 27.2 | 0.0 | 4.9 | 0.0 |
| 976.3 | B | 0.0 | 0.0 | 0.0 | 0.3 | 0.0 | 0.4 |
| 978.6 | A | 1.6 | 0.2 | 3.0 | 0.0 | 15.3 | 0.0 |
| 981.1 | B | 0.0 | 0.0 | 0.0 | 0.3 | 0.0 | 0.9 |
| 995.3 | B | 0.0 | 0.0 | 0.0 | 0.1 | 0.0 | 3.2 |
| 1019.2 | A | 3.5 | 65.5 | 6.8 | 0.0 | 3.1 | 0.0 |
| 1036.4 | B | 0.0 | 0.0 | 0.0 | 0.6 | 0.0 | 49.4 |
| 1041.3 | A | 1.0 | 11.3 | 1.4 | 0.0 | 15.2 | 0.0 |
| 1043.2 | B | 0.0 | 0.0 | 0.0 | 44.1 | 0.0 | 0.1 |
| 1051.6 | A | 31.5 | 29.6 | 0.3 | 0.0 | 0.0 | 0.0 |
| 1057.2 | B | 0.0 | 0.0 | 0.0 | 9.6 | 0.0 | 7.9 |
| 1060.4 | B | 0.0 | 0.0 | 0.0 | 23.5 | 0.0 | 4.5 |
| 1064.1 | A | 0.0 | 15.0 | 10.5 | 0.0 | 0.1 | 0.0 |
| 1077.7 | A | 21.1 | 0.7 | 29.1 | 0.0 | 0.1 | 0.0 |
| 1082.0 | A | 0.3 | 0.0 | 0.0 | 0.0 | 27.4 | 0.0 |
| 1084.2 | B | 0.0 | 0.0 | 0.0 | 3.0 | 0.0 | 0.1 |
| 1100.2 | A | 0.1 | 2.8 | 4.2 | 0.0 | 0.2 | 0.0 |
| 1127.5 | B | 0.0 | 0.0 | 0.0 | 0.7 | 0.0 | 11.8 |

The polar modes' values are for transverse waves, and a geometry that makes a longitudinal or an oblique wave would shift them.

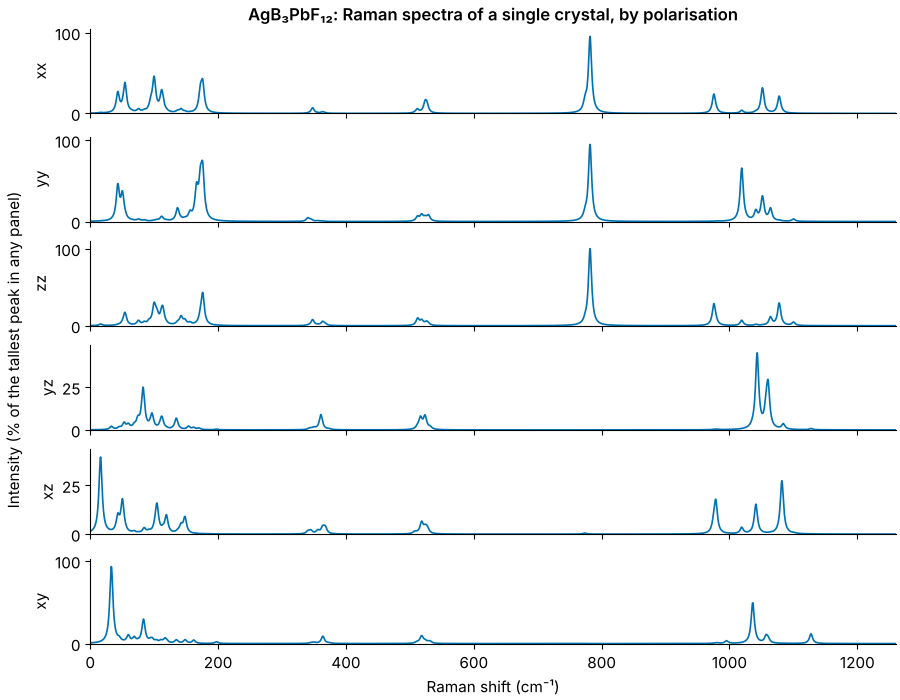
The Raman spectra of a single crystal of polymorph S1 of AgB3PbF12 at 532 nm and 300 K, with resonance left out. Each panel's two letters are the Cartesian axes along which the incoming and the scattered light are polarised, and each has its own scale. Lines are drawn 6 cm⁻¹ wide.
